# The statistical mechanics of Se4Si3Cl4

The nominal charges in Se4Si3Cl4 are Se +4, Si -4 and Cl -1. This works out the orderings within each of its polymorphs, which polymorph is lowest at each temperature, and whether it would split into other compounds. These energies come from a learned interatomic potential, not from DFT, and are for static structures at zero pressure. Heights are in meV per atom above the lowest state that the search found. A structure is given by its space group, its conventional cell in Å and degrees, and one atom of each site, with its Wyckoff position and fractional coordinates. Wave vectors and meshes refer to the primitive cell that was calculated, which isn't always the one printed. An atom's neighbours are those within 1.2 times the distance of its nearest, with each distance scaled by the two atoms' covalent radii, and any within the sum of those radii.

## Exchanges

The energy in eV to exchange two atoms and relax, from the cheapest to the dearest exchange tried:
In S1, in a cell of 44 atoms: Si with Cl, 8.16 to 10.45.
In S2, in a cell of 44 atoms: Si with Cl, 6.62 to 13.39.
In S3, in a cell of 44 atoms: Si with Cl, 5.80 to 8.63.
In S4, in a cell of 44 atoms: Si with Cl, 6.47 to 13.47.
In S5, in a cell of 44 atoms: Si with Cl, 3.94 to 10.22.
In S6, in a cell of 44 atoms: Si with Cl, 3.42 to 10.82.
In S7, in a cell of 44 atoms: Si with Cl, 5.64 to 8.31.
In S8, in a cell of 44 atoms: Si with Cl, 3.51 to 13.45.
In S9, in a cell of 44 atoms: Si with Cl, 2.47 to 10.63.
In S10, in a cell of 44 atoms: Si with Cl, 6.76 to 12.11.
In S11, in a cell of 44 atoms: Si with Cl, 4.76 to 10.23.
In S12, in a cell of 44 atoms: Si with Cl, 6.17 to 10.51.

## Competing phases

29 phases of these elements were relaxed in the same potential. They are known or predicted structures, some with an element swapped. The lowest mixture of them with the composition Se4Si3Cl4, by shares of the atoms, with formation energies in eV per atom:
0.5455 of SiSe2 (P21/c), -0.5274
0.4545 of SiCl4 (Pa-3), -1.3540
The mixture's formation energy is -0.9031 and that of the lowest state of Se4Si3Cl4 is -0.8968 eV per atom, so the crystal lies 6.3 meV/atom above the mixture at 0 K, without zero-point energy. At 0 K in this potential, Se4Si3Cl4 is unstable against decomposition into SiSe2 and SiCl4. A competing phase that the list lacks would raise that height.

Other phases, with the space group that each started in, its formation energy in eV per atom and its height in meV per atom above that mixture's plane, which isn't unique, as the mixture has fewer phases than elements:
Si (Fd-3m) 0.000, 0
SiCl4 (P21/c) -1.354, 0
SiCl4 (C2/c) -1.353, +1
SiSe2 (I4/mcm) -0.516, +12
SiSe2 (Ibam) -0.516, +12
Si (P63/mmc) 0.014, +14
Si3Cl8 (F-43c) -1.201, +30
SiCl3 (C2/m) -1.237, +32
SiCl3 (R-3) -1.237, +33
SiCl3 (Pnma) -1.237, +33
SiCl2 (P212121) -1.040, +88
SiCl2 (C2/c) -1.025, +103
Si (P63/mmc) 0.103, +103
Se (P3221) 0.000, +791
Se (P3121) 0.000, +791
Se (P21/c) 0.020, +811
Se3Cl2 (P21/c) -0.134, +1018
Se2Cl (Pnma) -0.073, +1018
SeCl (Fdd2) -0.167, +1075
SeCl (P21/c) -0.166, +1076
Se5Cl3 (P1) -0.051, +1078
SeCl (Aea2) -0.162, +1079
SeCl4 (C2/c) -0.274, +1238
Cl2 (Cmce) 0.000, +1692
Cl2 (P42/ncm) 0.080, +1773

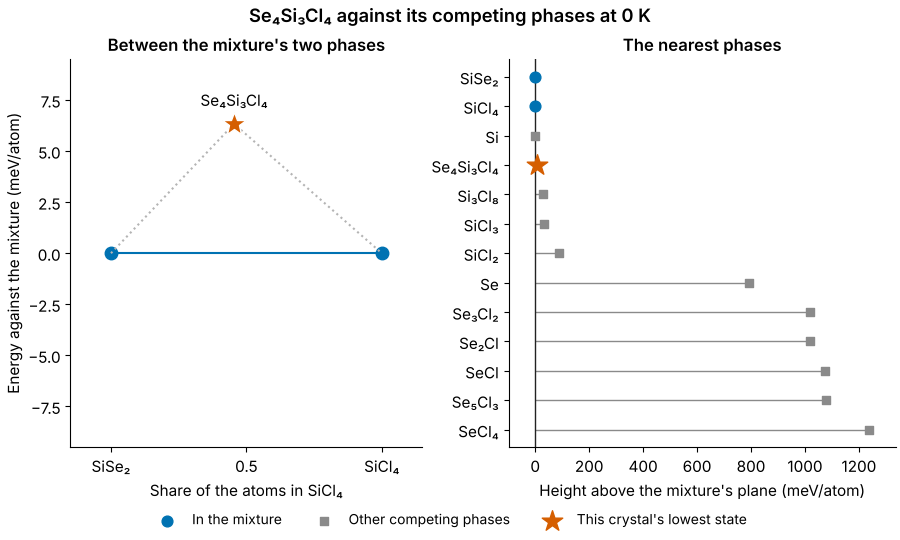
At 0 K the lowest state of Se4Si3Cl4 lies 6.3 meV/atom above the lowest mixture of the competing phases that were tried, which by shares of the atoms is 55% SiSe2 and 45% SiCl4. On the right, the lowest form of each nearby phase is set against a plane through the mixture's energies. With fewer phases than elements that plane isn't unique, so the other phases' heights depend on its choice.

## The polymorphs against temperature

A polymorph is one ordered structure, or one framework with all its orderings, and states of nearly the same structure count as one. Its free energy is its static energy, with the free energy of its own orderings if it has any, plus harmonic vibrations, which for a framework are interpolated between those of up to three orderings. The symmetry copies of a framework's lowest ordering don't count as entropy in it. Polymorphs don't mix: at each temperature the crystal takes the one of lowest free energy. The harmonic estimate flatters floppy frameworks, above all when hot, and knows nothing of melting. Orderings are worked out for only a few frameworks at most, so any other polymorph has no entropy of mixing, and its free energy is an upper bound.

The polymorphs in order of free energy at 300 K, with the space group (at a tolerance of its own, so it can differ from the other tables') and the volume in Å³/atom of the lowest state, and the energy in meV per atom above the products: static, and then the free energy at 100, 300, 600 and 900 K:
S1, P1, 27.20: +6.3; +5.9, +9.4, +49.3, +87.9
S2, P1, 27.27: +7.1; +6.6, +10.0, +49.7, +88.3
S6, P-1, 27.33: +7.8; +7.1, +10.2, +49.3, +87.5
S5, P-1, 27.25: +7.7; +7.0, +10.2, +49.6, +87.9
S4, P-1, 27.32: +7.5; +7.1, +10.6, +50.4, +89.2
S8, P1, 27.53: +9.0; +8.6, +12.1, +51.9, +90.7
S11, P1, 27.43: +9.6; +9.0, +12.2, +51.6, +90.0
S20, P1, 27.76: +10.5; +9.6, +12.3, +50.8, +88.3
S9, P1, 27.59: +9.6; +9.0, +12.3, +51.8, +90.2
S14, P1, 27.50: +9.7; +9.1, +12.4, +51.8, +90.2
S16, P1, 27.43: +9.0; +8.8, +12.5, +51.9, +90.3 (its lowest state is S7)
S37, C2, 28.66: +14.5; +12.3, +12.5, +47.3, +81.0 (soft modes, so its free energy is rough)
S10, P1, 27.48: +9.6; +9.1, +12.6, +52.3, +91.0
S17, P1, 27.47: +9.8; +9.3, +12.7, +52.4, +91.0
S42, C2/c, 28.67: +15.2; +13.0, +13.1, +47.6, +81.1 (soft modes, so its free energy is rough)
S48, P1, 28.83: +16.1; +13.6, +13.3, +47.2, +80.0 (soft modes, so its free energy is rough)
S43, P1, 28.75: +15.4; +13.2, +13.3, +48.0, +81.6 (soft modes, so its free energy is rough)
S49, P-1, 28.88: +16.3; +14.1, +14.0, +48.4, +81.7 (soft modes, so its free energy is rough)
S52, P1, 28.82: +16.7; +14.6, +14.8, +49.6, +83.4 (soft modes, so its free energy is rough)
S55, P-1, 29.16: +17.3; +15.2, +15.3, +50.1, +83.8 (soft modes, so its free energy is rough)
S63, P1, 28.87: +18.5; +16.1, +15.6, +49.3, +82.0 (its lowest state is S61; soft modes, so its free energy is rough)
S64, P1, 28.86: +18.6; +16.2, +16.1, +50.3, +83.6 (soft modes, so its free energy is rough)
S39, C2/m, 27.84: +14.9; +13.9, +16.3, +54.3, +91.4
S67, P-1, 29.44: +19.1; +16.7, +16.3, +50.2, +83.1 (soft modes, so its free energy is rough)
S134, P1, 29.98: +24.4; +21.4, +20.0, +52.2, +83.5 (soft modes, so its free energy is rough)
S157, Cc, 29.09: +25.5; +22.2, +20.0, +51.3, +81.5 (soft modes, so its free energy is rough)

Would Se4Si3Cl4 split into other compounds? At each temperature in K, its lowest polymorph, that polymorph's free energy in meV per atom above the products', so that it splits where this is positive, and the reaction:
0 (static): S1, +6.3; Se4Si3Cl4 → 2 SiSe2 + SiCl4
100: S1, +5.9; Se4Si3Cl4 → 2 SiSe2 + SiCl4
200: S1, +5.4; Se4Si3Cl4 → 2 SiSe2 + SiCl4
300: S1, +9.4; Se4Si3Cl4 → 2 SiSe2 + SiCl4 (gas)
450: S1, +29.8; Se4Si3Cl4 → 2 SiSe2 + SiCl4 (gas)
600: S48, +47.2; Se4Si3Cl4 → 2 SiSe2 + SiCl4 (gas)
750: S48, +63.2; Se4Si3Cl4 → 2 SiSe2 + SiCl4 (gas)
900: S48, +80.0; Se4Si3Cl4 → 2 SiSe2 + SiCl4 (gas)

In this potential, at 100 and 200 K Se4Si3Cl4 is unstable, and would split into SiCl4 and SiSe2; at 300, 450, 600, 750 and 900 K it is unstable, and would split into SiSe2 and SiCl4 gas. The products are the lowest mixture of the competing phases at each temperature, as ordered harmonic solids or ideal gases at 1 bar. There are no liquids, so a temperature at which a gas appears is rough. They form no solid solutions, which flatters a hot crystal. Nothing here says how fast it would split. Among the products at 0 K, SiSe2 and SiCl4 came from a known structure with an element swapped.

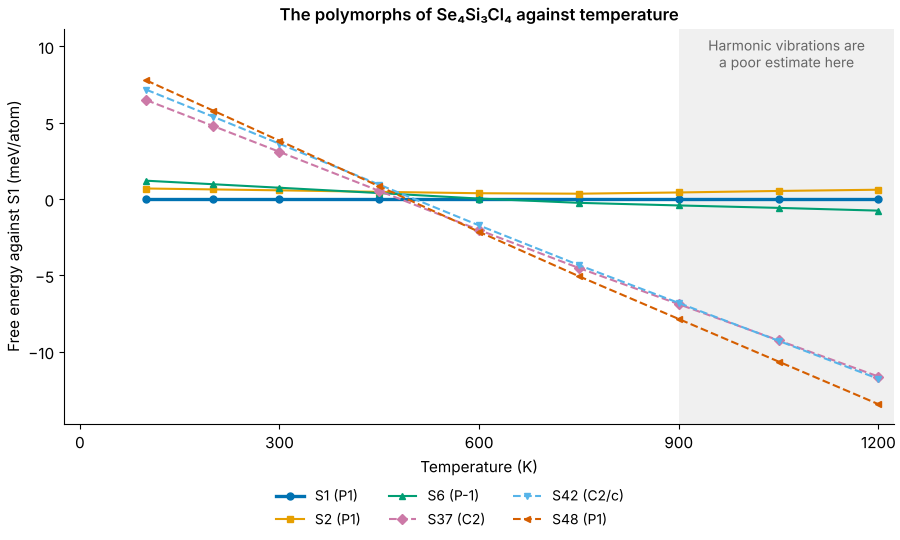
The free energies of the 6 polymorphs that come nearest to the lowest at some temperature up to 900 K, each with harmonic vibrations and any orderings of its own. The lowest is S1 from 100 to 450 K and S48 from 600 to 900 K. The next is S2 at 300 K, 0.6 meV/atom higher, and S37 at 900 K, 1.0 meV/atom higher. Dashed lines are rough: S37, S42 and S48 owe much to soft modes, where the harmonic estimate is poor.

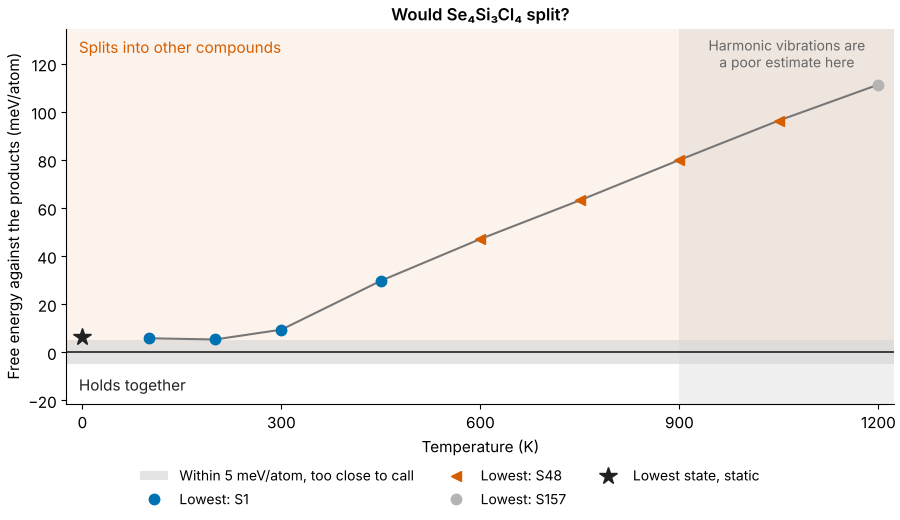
The free energy of the lowest polymorph against the lowest products at each temperature, in the learned potential with harmonic vibrations on both sides. It lies at +9.4 meV/atom at 300 K and +80.0 at 900 K. S48 owes much to soft modes, where the harmonic estimate is poor. The products are SiSe2 and SiCl4 gas at 300 K, and the same at 900 K. They form no solid solutions, and nothing is allowed to melt.
